# Isotope shifts of the vibrations: Ca2GaBr3O10, polymorph S15

The nominal charges in Ca2GaBr3O10 are Ca +2, Ga +1, Br +5 and O -2.

The modes are from r²SCAN+rVV10, in our DFT code. The log of the vibrations tells of the spins. In the relaxation for the vibrations an atom moved by 0.73 Å, so this structure differs from the one that VASP relaxed.

Changing an isotope changes the masses and leaves the force constants alone, so the shifts show which atoms each line belongs to. The dynamical matrix was built again from the force constants that were calculated for the vibrations at Γ, with each of the elements below in turn given another mass, and modes were paired by the overlap of their eigenvectors. A star marks a pair whose squared overlap is under 0.7, where the new mass mixes neighbouring modes and the shift means little. The masses are physical constants.

| Element | Usual mass (amu) | Substituted mass (amu) |
| --- | --- | --- |
| O | 15.999 | 17.999 |
| Ca | 40.078 | 43.955 |
| Ga | 69.723 | 70.925 |
| Br | 79.904 | 80.916 |

| cm⁻¹ | Symmetry | O's share (%), and shift with ¹⁸O (cm⁻¹) | Ca's share (%), and shift with ⁴⁴Ca (cm⁻¹) | Ga's share (%), and shift with ⁷¹Ga (cm⁻¹) | Br's share (%), and shift with ⁸¹Br (cm⁻¹) |
| --- | --- | --- | --- | --- | --- |
| 22.1 | A | 94, -1.18 | 1, -0.01 | 1, 0.00 | 4, -0.01 |
| 24.0 | A | 94, -1.30 | 1, -0.01 | 1, 0.00 | 4, -0.01 |
| 27.8 | A | 94, -1.51 | 0, 0.00 | 0, 0.00 | 5, -0.01 |
| 30.0 | A | 92, -1.57 | 1, -0.02 | 2, 0.00 | 5, -0.01 |
| 33.9 | A | 91, -1.79 | 1, -0.01 | 1, 0.00 | 7, -0.02 |
| 34.7 | A | 89, -1.76 | 2, -0.04 | 2, -0.01 | 7, -0.01 |
| 36.2 | A | 89, -1.84 | 1, -0.02 | 1, 0.00 | 9, -0.02 |
| 40.4 | A | 85, -2.07 | 3, -0.06 | 2, -0.01 | 10, -0.03 |
| 41.1 | A | 73, -1.74 | 1, -0.01 | 0, 0.00 | 26, -0.07 |
| 45.1 | A | 58, -1.77 | 4, -0.08 | 1, 0.00 | 37, -0.11 |
| 47.4 | A | 67, -1.76 | 2, -0.05 | 0, 0.00 | 30, -0.09 |
| 49.3 | A | 47, -1.34 | 4, -0.11 | 0, 0.00 | 49, -0.15 |
| 51.4 | A | 73, -2.01 | 3, -0.09 | 3, -0.01 | 20, -0.06 |
| 55.1 | A | 78, -2.51 | 2, -0.06 | 2, -0.01 | 18, -0.06 |
| 56.6 | A | 94, -3.02 | 1, -0.01 | 0, 0.00 | 5, -0.02 |
| 57.5 | A | 88, -2.90 | 1, -0.02 | 0, 0.00 | 11, -0.04 |
| 61.5 | A | 48, -1.84 | 3, -0.08 | 1, -0.01 | 48, -0.19 |
| 64.2 | A | 48, -1.97* | 2, -0.05 | 1, 0.00 | 50, -0.22 |
| 64.4 | A | 79, -3.34 | 1, -0.04 | 1, 0.00 | 19, -0.06 |
| 66.6 | A | 84, -3.16 | 1, -0.02 | 0, 0.00 | 15, -0.06 |
| 68.3 | A | 75, -2.54 | 1, -0.02 | 1, 0.00 | 24, -0.10 |
| 70.2 | A | 93, -3.72 | 1, -0.02 | 1, 0.00 | 6, -0.03 |
| 70.4 | A | 85, -3.40 | 1, -0.04 | 1, -0.01 | 12, -0.05 |
| 72.1 | A | 51, -2.55 | 6, -0.21 | 1, -0.01 | 42, -0.19 |
| 73.8 | A | 65, -3.13 | 4, -0.15 | 3, -0.02 | 28, -0.14 |
| 75.7 | A | 57, -1.32* | 4, -0.14 | 1, -0.01 | 38, -0.18 |
| 77.1 | A | 80, -4.44* | 1, -0.04 | 1, -0.01 | 18, -0.08 |
| 78.5 | A | 75, -2.91 | 3, -0.12 | 1, -0.01 | 21, -0.10 |
| 81.6 | A | 89, -4.06 | 1, -0.03 | 1, 0.00 | 9, -0.05 |
| 82.1 | A | 85, -3.97 | 2, -0.10 | 1, -0.01 | 11, -0.06 |
| 84.6 | A | 53, -3.39* | 4, -0.17 | 6, -0.04 | 37, -0.20 |
| 86.9 | A | 77, -3.31* | 2, -0.09 | 5, -0.04 | 16, -0.09 |
| 89.2 | A | 86, -4.50 | 1, -0.03 | 1, 0.00 | 13, -0.08 |
| 90.4 | A | 93, -4.84 | 1, -0.03 | 0, 0.00 | 6, -0.03 |
| 91.0 | A | 85, -4.23 | 1, -0.06 | 2, -0.01 | 12, -0.07 |
| 92.6 | A | 44, -3.21 | 8, -0.39 | 19, -0.15 | 29, -0.17 |
| 95.7 | A | 57, -4.04* | 2, -0.10 | 2, -0.02 | 40, -0.25 |
| 96.9 | A | 77, -2.86* | 2, -0.11 | 4, -0.03 | 17, -0.11 |
| 97.9 | A | 67, -4.70* | 3, -0.13 | 5, -0.04 | 25, -0.16 |
| 99.5 | A | 48, -2.47* | 2, -0.12 | 6, -0.05 | 44, -0.26 |
| 101.5 | A | 30, -3.37* | 4, -0.23 | 6, -0.05 | 60, -0.39 |
| 102.3 | A | 41, -2.55* | 3, -0.16 | 0, 0.00 | 56, -0.36 |
| 103.7 | A | 36, -2.16* | 2, -0.10 | 4, -0.04 | 58, -0.38 |
| 104.3 | A | 58, -2.02* | 6, -0.39 | 8, -0.07 | 28, -0.17 |
| 105.8 | A | 41, -2.15* | 10, -0.44 | 7, -0.06 | 42, -0.27 |
| 108.7 | A | 90, -5.30 | 1, -0.07 | 2, -0.02 | 7, -0.05 |
| 110.4 | A | 88, -5.14* | 1, -0.05 | 1, -0.01 | 10, -0.07 |
| 112.6 | A | 53, -3.43* | 7, -0.38 | 6, -0.06 | 34, -0.24 |
| 113.8 | A | 38, -4.96* | 3, -0.15 | 7, -0.07 | 52, -0.39 |
| 115.5 | A | 52, -1.50* | 4, -0.26 | 12, -0.13 | 32, -0.22 |
| 116.3 | A | 95, -6.08* | 0, -0.02 | 1, -0.01 | 4, -0.03 |
| 117.6 | A | 46, -1.55* | 4, -0.23 | 13, -0.13 | 37, -0.26 |
| 119.4 | A | 73, -6.78* | 2, -0.12 | 1, -0.01 | 25, -0.26 |
| 120.3 | A | 33, -2.36* | 4, -0.23 | 2, -0.02 | 61, -0.40 |
| 122.6 | A | 16, -0.61 | 2, -0.09 | 5, -0.05 | 77, -0.58 |
| 125.2 | A | 85, -4.78* | 2, -0.09 | 0, 0.00 | 13, -0.10 |
| 134.7 | A | 93, -7.19 | 4, 0.19 | 1, -0.01 | 3, -0.02 |
| 137.1 | A | 6, -0.24 | 66, -4.44 | 4, -0.04 | 25, -0.21 |
| 148.4 | A | 6, -0.57 | 63, -4.26 | 14, -0.18 | 17, -0.16 |
| 159.4 | A | 7, -0.67 | 62, -4.42 | 12, -0.17 | 19, -0.19 |
| 166.8 | A | 9, -1.02 | 64, -5.01 | 20, -0.29 | 6, -0.07 |
| 180.1 | A | 3, -0.35 | 82, -6.70 | 5, -0.08 | 10, -0.12 |
| 183.8 | A | 5, -0.76 | 82, -6.96 | 3, -0.06 | 10, -0.11 |
| 186.2 | A | 18, -1.89 | 52, -4.37 | 27, -0.42 | 4, -0.05 |
| 201.4 | A | 2, -0.27 | 76, -6.82 | 13, -0.22 | 9, -0.11 |
| 213.8 | A | 4, -0.60 | 72, -7.15 | 10, -0.19 | 13, -0.18 |
| 218.0 | A | 2, -0.24 | 53, -5.27 | 5, -0.10 | 40, -0.54 |
| 230.6 | A | 10, -1.92 | 53, -5.60 | 4, -0.08 | 32, -0.46 |
| 231.8 | A | 7, -1.08 | 70, -7.40 | 22, -0.44 | 1, -0.02 |
| 255.0 | A | 69, -9.61 | 17, -2.41 | 10, -0.21 | 4, -0.06 |
| 257.7 | A | 42, -7.56 | 19, -2.16 | 29, -0.63 | 10, -0.16 |
| 272.2 | A | 14, -2.02 | 20, -2.32 | 48, -1.10 | 18, -0.30 |
| 285.5 | A | 10, -1.89 | 63, -7.57 | 26, -0.62 | 1, -0.03 |
| 294.2 | A | 62, -9.61* | 23, -2.69 | 14, -0.36 | 1, -0.01 |
| 304.7 | A | 10, -2.33 | 39, -4.96 | 36, -0.94 | 15, -0.28 |
| 343.7 | A | 74, -13.96 | 4, -0.63 | 21, -0.60 | 1, -0.02 |
| 350.7 | A | 79, -15.20 | 12, -1.78 | 7, -0.19 | 3, -0.07 |
| 403.8 | A | 86, -19.70 | 4, -0.75 | 9, -0.31 | 0, -0.01 |
| 436.6 | A | 87, -21.55 | 5, -0.87 | 8, -0.31 | 0, -0.01 |
| 462.2 | A | 88, -23.04 | 2, -0.49 | 10, -0.37 | 0, 0.00 |
| 499.8 | A | 81, -22.90 | 8, -1.63 | 11, -0.48 | 0, -0.01 |
| 619.7 | A | 86, -30.16 | 0, -0.04 | 14, -0.74 | 0, 0.00 |
| 631.9 | A | 92, -33.21 | 0, -0.12 | 7, -0.39 | 0, 0.00 |
| 680.6 | A | 87, -33.60 | 0, -0.12 | 13, -0.73 | 0, 0.00 |
| 748.4 | A | 96, -40.84 | 0, -0.07 | 4, -0.26 | 0, 0.00 |
| 1602.1 | A | 100, -91.64 | 0, 0.00 | 0, 0.00 | 0, 0.00 |
| 1605.5 | A | 100, -91.83 | 0, 0.00 | 0, 0.00 | 0, 0.00 |
| 1606.3 | A | 100, -91.88 | 0, 0.00 | 0, 0.00 | 0, 0.00 |
| 1607.0 | A | 100, -91.92 | 0, 0.00 | 0, 0.00 | 0, 0.00 |
| 1608.4 | A | 100, -92.00 | 0, 0.00 | 0, 0.00 | 0, 0.00 |
| 1609.1 | A | 100, -92.04 | 0, 0.00 | 0, 0.00 | 0, 0.00 |
| 1610.5 | A | 100, -92.12 | 0, 0.00 | 0, 0.00 | 0, 0.00 |
| 1610.7 | A | 100, -92.13 | 0, 0.00 | 0, 0.00 | 0, 0.00 |

For a small change of mass, or a mode that the element dominates, and unless the mode mixes with a near one of its own symmetry, a shift is close to ω[√(1 − s(1 − m/m′)) − 1], where m and m′ are the two masses and s is the element's share of the kinetic energy. That is exact for a diatomic molecule, and for any mode to first order in the change of mass. For the mode at 1611 cm⁻¹ (A) with ¹⁸O that is 1610.7 × [√(1 − 1.000 × 0.1111) − 1] = -92.13 cm⁻¹, against -92.13 from the whole matrix. The shifts are harmonic, and leave out the change of volume and the disorder of a mixture of isotopes.

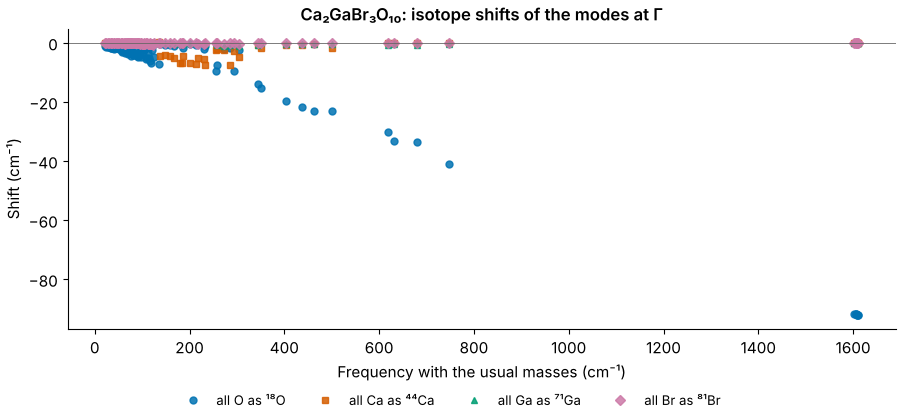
How far each real mode at Γ of polymorph S15 of Ca2GaBr3O10 moves when all atoms of one element are given another isotope's mass.
